# Absorption with the atoms in motion: ZrBClO3, polymorph S1

The nominal charges in ZrBClO3 are Zr +4, B +3, Cl -1 and O -2.

## Absorption with the atoms in motion, of ZrBClO3 in polymorph S1

Structure: S1 (Pnma), 24 atoms

Displacing a supercell's atoms lets light drive transitions that the static crystal forbids, by momentum or by symmetry, and it shifts and smears the allowed ones. So the independent-particle spectrum of the main supercell of 96 atoms, from the calculation of the gap against temperature, is compared at rest and as displaced for 300 K. Each is VASP's, in r²SCAN+rVV10 at the held density, on a 3×3×2 mesh of 9 distinct wave vectors, with Gaussians of 0.1 eV. It is used up to 8.16 eV, within which the empty bands cover every transition. The density comes from one wave vector and the mesh need not have the crystal's symmetry, so directions that should be alike can differ a little.

### At rest

The least gap on the mesh is 4.3219 eV. VASP printed these diagonal components:

```
  frequency dependent IMAGINARY DIELECTRIC FUNCTION (independent particle, no local field effects) density-density
     E(ev)      X         Y         Z
    3.500000    0.000000    0.000000    0.000000
    3.600000    0.000000    0.000000    0.000000
    3.700000    0.000000    0.000000    0.000000
    3.800000    0.000000    0.000000    0.000000
    3.900000    0.000000    0.000000    0.000000
    4.000000    0.000000    0.000000    0.000000
    4.100000    0.000000    0.000002    0.000000
    4.200000    0.000000    0.000335    0.000001
    4.300000    0.000001    0.006438    0.000097
    4.400000    0.000125    0.021240    0.002423
    4.500000    0.002815    0.053944    0.013845
    4.600000    0.016856    0.162518    0.036108
    4.700000    0.037099    0.275264    0.108224
    4.800000    0.107529    0.402691    0.360413
    4.900000    0.315899    0.627935    0.855315
    5.000000    0.676844    0.918963    1.696952
    5.100000    1.303440    1.202618    3.221364
    5.200000    2.359933    1.569603    3.995189
    5.300000    3.024367    1.874587    4.929104
    5.400000    3.297048    1.759939    5.425993
    5.500000    3.712445    1.570945    5.613184
    5.600000    3.251118    2.148008    6.698094
    5.700000    3.625903    2.607180    6.931277
    5.800000    4.803269    3.000120    8.348514
    5.900000    5.830294    3.128967    8.011591
    6.000000    5.468087    3.096933    6.668489
    6.100000    4.604451    2.571450    5.382480
    6.200000    4.050771    2.585714    5.151535
    6.300000    3.010386    3.164344    4.298869
    6.400000    2.541443    3.336074    3.451404
    6.500000    2.731037    3.921588    3.318698
    6.600000    2.612288    3.704325    2.795199
    6.700000    2.610622    2.959081    2.355230
    6.800000    2.272068    2.951759    1.748777
    6.900000    2.089773    2.936173    1.417084
    7.000000    2.453135    2.689183    1.442396
    7.100000    2.949577    2.361842    1.597291
    7.200000    2.995557    2.041880    1.642400
    7.300000    3.189262    1.924129    1.814095
    7.400000    3.864345    1.995156    2.073560
    7.500000    4.293838    2.340539    2.530873
    7.600000    4.579146    2.464464    2.707644
    7.700000    4.606300    2.517548    2.424468
    7.800000    4.058438    2.497463    1.797287
    7.900000    3.828322    2.465684    1.642266
    8.000000    4.629514    2.435257    2.028110
    8.100000    4.719591    2.561815    2.325544
```

### At 300 K, pattern 1, forward

The least gap on the mesh is 4.0604 eV. VASP printed these diagonal components:

```
  frequency dependent IMAGINARY DIELECTRIC FUNCTION (independent particle, no local field effects) density-density
     E(ev)      X         Y         Z
    3.500000    0.000000    0.000000    0.000000
    3.600000    0.000000    0.000000    0.000000
    3.700000    0.000000    0.000000    0.000000
    3.800000    0.000000    0.000000    0.000000
    3.900000    0.000020    0.000053    0.000032
    4.000000    0.000589    0.001601    0.000958
    4.100000    0.004673    0.011612    0.007573
    4.200000    0.016509    0.036476    0.034281
    4.300000    0.039375    0.078412    0.103212
    4.400000    0.072629    0.128714    0.200934
    4.500000    0.111441    0.217263    0.330223
    4.600000    0.194323    0.371323    0.587494
    4.700000    0.406253    0.524880    1.021345
    4.800000    0.748309    0.647671    1.560170
    4.900000    1.098992    0.781600    2.077355
    5.000000    1.515770    0.881964    2.694945
    5.100000    1.993025    1.066061    3.702741
    5.200000    2.458613    1.345177    4.841395
    5.300000    3.021769    1.605609    5.823415
    5.400000    3.515426    1.842245    6.296644
    5.500000    3.725979    2.057115    6.369765
    5.600000    3.830511    2.230056    6.470917
    5.700000    4.124079    2.461061    6.302391
    5.800000    4.578601    2.690936    5.958106
    5.900000    4.617931    2.896964    5.429452
    6.000000    4.259088    3.069643    5.042944
    6.100000    3.972316    3.087364    4.595721
    6.200000    3.733575    3.098532    4.169683
    6.300000    3.492325    3.290664    3.775023
    6.400000    3.299405    3.341760    3.452506
    6.500000    3.057903    3.255493    3.000971
    6.600000    2.912393    3.112047    2.619096
    6.700000    2.897883    2.856411    2.342715
    6.800000    2.881991    2.737912    2.133424
    6.900000    2.834984    2.767625    2.011570
    7.000000    2.828001    2.694350    1.934671
    7.100000    3.050496    2.572993    1.963296
    7.200000    3.187651    2.499593    1.930983
    7.300000    3.253127    2.430160    1.950978
    7.400000    3.533564    2.455463    2.135598
    7.500000    3.728872    2.530662    2.257104
    7.600000    3.816992    2.572793    2.263485
    7.700000    3.933316    2.635711    2.246029
    7.800000    4.063120    2.726191    2.326943
    7.900000    4.002352    2.775863    2.387136
    8.000000    4.006752    2.818924    2.473019
    8.100000    3.944894    2.913840    2.723347
```

### At 300 K, pattern 1, reversed

The least gap on the mesh is 4.0530 eV. VASP printed these diagonal components:

```
  frequency dependent IMAGINARY DIELECTRIC FUNCTION (independent particle, no local field effects) density-density
     E(ev)      X         Y         Z
    3.500000    0.000000    0.000000    0.000000
    3.600000    0.000000    0.000000    0.000000
    3.700000    0.000000    0.000000    0.000000
    3.800000    0.000000    0.000003    0.000001
    3.900000    0.000013    0.000224    0.000061
    4.000000    0.000296    0.003518    0.001353
    4.100000    0.002655    0.017048    0.009017
    4.200000    0.011506    0.051117    0.027285
    4.300000    0.034634    0.102686    0.081184
    4.400000    0.072210    0.159150    0.182477
    4.500000    0.126326    0.219017    0.292183
    4.600000    0.229138    0.297352    0.468019
    4.700000    0.407565    0.418571    0.807203
    4.800000    0.710408    0.574505    1.312044
    4.900000    1.032281    0.794386    1.885651
    5.000000    1.427457    1.021555    2.430802
    5.100000    1.934886    1.238614    3.123346
    5.200000    2.387017    1.521655    3.710106
    5.300000    2.728208    1.829723    4.559312
    5.400000    2.998327    1.994978    5.579150
    5.500000    3.288466    2.192758    6.063364
    5.600000    3.818391    2.415963    5.957189
    5.700000    4.139725    2.606522    5.857786
    5.800000    4.252981    2.911544    5.705821
    5.900000    4.318201    3.117477    5.268372
    6.000000    4.115722    3.201510    4.900813
    6.100000    3.802846    3.147083    4.622281
    6.200000    3.506513    3.065056    4.280029
    6.300000    3.257378    3.064294    3.878490
    6.400000    3.032403    3.072857    3.516563
    6.500000    2.985737    3.190516    3.105007
    6.600000    3.015877    3.203424    2.881577
    6.700000    3.029845    3.133823    2.679606
    6.800000    3.103870    2.979774    2.499827
    6.900000    3.173552    2.805650    2.423709
    7.000000    3.318202    2.665800    2.362760
    7.100000    3.467085    2.537032    2.323919
    7.200000    3.614295    2.493507    2.320671
    7.300000    3.777468    2.390147    2.398204
    7.400000    4.054545    2.411057    2.469034
    7.500000    4.319627    2.523345    2.526800
    7.600000    4.307001    2.676048    2.559026
    7.700000    4.052238    2.820688    2.579662
    7.800000    3.985134    2.822654    2.558740
    7.900000    4.151429    2.795172    2.619275
    8.000000    4.287503    2.819784    2.793541
    8.100000    4.244618    2.836692    3.017221
```

### At 300 K, pattern 2, forward

The least gap on the mesh is 4.1427 eV. VASP printed these diagonal components:

```
  frequency dependent IMAGINARY DIELECTRIC FUNCTION (independent particle, no local field effects) density-density
     E(ev)      X         Y         Z
    3.500000    0.000000    0.000000    0.000000
    3.600000    0.000000    0.000000    0.000000
    3.700000    0.000000    0.000000    0.000000
    3.800000    0.000000    0.000000    0.000000
    3.900000    0.000000    0.000000    0.000000
    4.000000    0.000007    0.000046    0.000013
    4.100000    0.000261    0.001316    0.000504
    4.200000    0.003605    0.011333    0.005629
    4.300000    0.021234    0.048517    0.030356
    4.400000    0.059507    0.126584    0.090295
    4.500000    0.112758    0.219577    0.175621
    4.600000    0.182603    0.333434    0.340956
    4.700000    0.330732    0.474990    0.579536
    4.800000    0.598218    0.647081    0.910077
    4.900000    1.012572    0.856514    1.358456
    5.000000    1.515528    1.041332    1.936686
    5.100000    1.818211    1.229528    2.497091
    5.200000    2.089840    1.457410    3.356266
    5.300000    2.661791    1.696411    4.448383
    5.400000    3.220343    1.890937    5.539296
    5.500000    3.519087    2.060923    6.094368
    5.600000    3.722889    2.292524    6.216041
    5.700000    3.832102    2.573852    5.995770
    5.800000    4.022317    2.805113    5.745630
    5.900000    4.263796    2.924937    5.569131
    6.000000    4.398203    3.049092    5.239613
    6.100000    4.123908    3.187503    4.858144
    6.200000    3.689761    3.214375    4.661078
    6.300000    3.379177    3.130879    4.304957
    6.400000    3.052281    3.088898    3.915356
    6.500000    2.908508    3.155668    3.496363
    6.600000    2.859489    3.235025    3.114548
    6.700000    2.784883    3.342220    2.870309
    6.800000    2.814249    3.311200    2.697735
    6.900000    2.963196    3.065273    2.531560
    7.000000    3.137892    2.759933    2.411018
    7.100000    3.290079    2.560591    2.371442
    7.200000    3.523585    2.477963    2.395077
    7.300000    3.654687    2.482782    2.361588
    7.400000    3.703201    2.504018    2.388249
    7.500000    3.857473    2.577289    2.491488
    7.600000    3.956287    2.594401    2.565747
    7.700000    4.076889    2.587488    2.577675
    7.800000    4.085652    2.633596    2.555689
    7.900000    4.142891    2.676442    2.566734
    8.000000    4.220879    2.691070    2.670041
    8.100000    4.250408    2.801759    2.953202
```

### At 300 K, pattern 2, reversed

The least gap on the mesh is 4.0822 eV. VASP printed these diagonal components:

```
  frequency dependent IMAGINARY DIELECTRIC FUNCTION (independent particle, no local field effects) density-density
     E(ev)      X         Y         Z
    3.500000    0.000000    0.000000    0.000000
    3.600000    0.000000    0.000000    0.000000
    3.700000    0.000000    0.000000    0.000000
    3.800000    0.000000    0.000001    0.000000
    3.900000    0.000002    0.000134    0.000017
    4.000000    0.000137    0.003206    0.000687
    4.100000    0.002404    0.016268    0.008553
    4.200000    0.012906    0.039771    0.039241
    4.300000    0.034801    0.092413    0.093260
    4.400000    0.069627    0.173242    0.205999
    4.500000    0.129205    0.298882    0.380096
    4.600000    0.243364    0.469392    0.659162
    4.700000    0.409336    0.642430    1.211381
    4.800000    0.640619    0.852812    1.895692
    4.900000    0.988434    1.085267    2.595919
    5.000000    1.485391    1.202564    3.461089
    5.100000    2.053340    1.304275    4.347309
    5.200000    2.630433    1.451737    5.076500
    5.300000    3.239769    1.729097    5.702418
    5.400000    3.758240    2.002798    6.135915
    5.500000    4.164797    2.220981    6.677032
    5.600000    4.496127    2.497012    6.892565
    5.700000    4.575612    2.756316    6.408832
    5.800000    4.314562    2.817773    5.932467
    5.900000    4.100147    2.881350    5.455138
    6.000000    3.982919    3.083466    4.960850
    6.100000    3.717767    3.100313    4.456484
    6.200000    3.402004    3.118727    4.024308
    6.300000    3.300549    3.155793    3.603293
    6.400000    3.275309    3.163255    3.075489
    6.500000    3.119730    3.047853    2.594454
    6.600000    2.899041    3.023567    2.226907
    6.700000    2.807343    2.948588    1.953129
    6.800000    2.832383    2.776635    1.802413
    6.900000    2.878708    2.627679    1.745086
    7.000000    3.034073    2.528196    1.807637
    7.100000    3.250103    2.451347    1.927491
    7.200000    3.410429    2.422250    2.004579
    7.300000    3.563531    2.437302    2.022425
    7.400000    3.848108    2.530506    2.086589
    7.500000    4.057139    2.604829    2.182574
    7.600000    4.042761    2.615237    2.146038
    7.700000    3.980680    2.648595    2.117317
    7.800000    4.097691    2.716111    2.189725
    7.900000    4.086526    2.796615    2.264545
    8.000000    3.941959    2.804252    2.455100
    8.100000    3.854340    2.825879    2.769596
```

### The onset and the weight

VASP's data file has the same curves more finely. Averaged over the three directions, over steps of 0.02 eV, and over each pair of arrangements, they are:

```
E (eV), at rest, pattern 1, pattern 2
3.90 0.0000 0.0001 0.0000
3.92 0.0000 0.0001 0.0001
3.94 0.0000 0.0003 0.0001
3.96 0.0000 0.0005 0.0002
3.98 0.0000 0.0009 0.0004
4.00 0.0000 0.0014 0.0007
4.02 0.0000 0.0022 0.0011
4.04 0.0000 0.0033 0.0017
4.06 0.0000 0.0047 0.0025
4.08 0.0000 0.0065 0.0036
4.10 0.0000 0.0088 0.0049
4.12 0.0000 0.0116 0.0066
4.14 0.0000 0.0150 0.0088
4.16 0.0000 0.0191 0.0115
4.18 0.0000 0.0239 0.0148
4.20 0.0001 0.0296 0.0188
4.22 0.0002 0.0362 0.0236
4.24 0.0005 0.0438 0.0293
4.26 0.0008 0.0526 0.0361
4.28 0.0014 0.0624 0.0441
4.30 0.0022 0.0733 0.0535
4.32 0.0032 0.0850 0.0643
4.34 0.0043 0.0974 0.0765
4.36 0.0055 0.1101 0.0901
4.38 0.0067 0.1229 0.1049
4.40 0.0079 0.1360 0.1209
4.42 0.0094 0.1496 0.1381
4.44 0.0114 0.1640 0.1564
4.46 0.0141 0.1796 0.1759
4.48 0.0181 0.1969 0.1969
4.50 0.0236 0.2162 0.2195
4.52 0.0308 0.2381 0.2442
4.54 0.0394 0.2628 0.2714
4.56 0.0494 0.2908 0.3015
4.58 0.0603 0.3225 0.3349
4.60 0.0719 0.3582 0.3717
4.62 0.0838 0.3980 0.4122
4.64 0.0963 0.4420 0.4562
4.66 0.1095 0.4901 0.5037
4.68 0.1239 0.5421 0.5544
4.70 0.1404 0.5979 0.6082
4.72 0.1597 0.6573 0.6651
4.74 0.1831 0.7201 0.7251
4.76 0.2119 0.7862 0.7883
4.78 0.2475 0.8549 0.8547
4.80 0.2907 0.9256 0.9243
4.82 0.3418 0.9973 0.9969
4.84 0.3998 1.0689 1.0725
4.86 0.4631 1.1398 1.1509
4.88 0.5300 1.2095 1.2321
4.90 0.6000 1.2784 1.3164
4.92 0.6747 1.3475 1.4036
4.94 0.7578 1.4186 1.4937
4.96 0.8539 1.4937 1.5861
4.98 0.9670 1.5747 1.6798
5.00 1.0987 1.6625 1.7737
5.02 1.2472 1.7573 1.8661
5.04 1.4081 1.8579 1.9560
5.06 1.5756 1.9626 2.0425
5.08 1.7439 2.0693 2.1261
5.10 1.9087 2.1764 2.2084
5.12 2.0674 2.2832 2.2916
5.14 2.2191 2.3894 2.3786
5.16 2.3644 2.4957 2.4714
5.18 2.5045 2.6026 2.5711
5.20 2.6415 2.7108 2.6773
5.22 2.7767 2.8204 2.7886
5.24 2.9107 2.9312 2.9027
5.26 3.0415 3.0424 3.0179
5.28 3.1650 3.1529 3.1327
5.30 3.2748 3.2611 3.2462
5.32 3.3644 3.3651 3.3574
5.34 3.4296 3.4631 3.4654
5.36 3.4696 3.5530 3.5689
5.38 3.4886 3.6335 3.6665
5.40 3.4941 3.7039 3.7575
5.42 3.4957 3.7647 3.8414
5.44 3.5034 3.8174 3.9189
5.46 3.5258 3.8644 3.9909
5.48 3.5687 3.9079 4.0586
5.50 3.6333 3.9495 4.1226
5.52 3.7160 3.9897 4.1827
5.54 3.8078 4.0278 4.2376
5.56 3.8971 4.0627 4.2854
5.58 3.9734 4.0936 4.3241
5.60 4.0314 4.1203 4.3522
5.62 4.0744 4.1443 4.3694
5.64 4.1145 4.1675 4.3765
5.66 4.1697 4.1922 4.3753
5.68 4.2580 4.2193 4.3681
5.70 4.3910 4.2486 4.3569
5.72 4.5689 4.2783 4.3432
5.74 4.7793 4.3055 4.3276
5.76 5.0004 4.3276 4.3104
5.78 5.2077 4.3425 4.2920
5.80 5.3811 4.3491 4.2730
5.82 5.5100 4.3474 4.2543
5.84 5.5947 4.3379 4.2371
5.86 5.6424 4.3219 4.2222
5.88 5.6614 4.3005 4.2097
5.90 5.6552 4.2745 4.1991
5.92 5.6204 4.2449 4.1893
5.94 5.5487 4.2120 4.1782
5.96 5.4331 4.1764 4.1640
5.98 5.2728 4.1384 4.1445
6.00 5.0766 4.0982 4.1186
6.02 4.8620 4.0560 4.0856
6.04 4.6499 4.0120 4.0463
6.06 4.4599 3.9664 4.0022
6.08 4.3047 3.9194 3.9553
6.10 4.1884 3.8713 3.9074
6.12 4.1070 3.8228 3.8600
6.14 4.0513 3.7750 3.8140
6.16 4.0098 3.7286 3.7696
6.18 3.9719 3.6843 3.7268
6.20 3.9286 3.6424 3.6851
6.22 3.8739 3.6028 3.6439
6.24 3.8035 3.5651 3.6030
6.26 3.7152 3.5289 3.5620
6.28 3.6095 3.4939 3.5207
6.30 3.4910 3.4597 3.4791
6.32 3.3692 3.4260 3.4370
6.34 3.2577 3.3923 3.3942
6.36 3.1712 3.3580 3.3506
6.38 3.1212 3.3226 3.3064
6.40 3.1120 3.2859 3.2618
6.42 3.1393 3.2478 3.2175
6.44 3.1905 3.2092 3.1742
6.46 3.2488 3.1709 3.1324
6.48 3.2971 3.1340 3.0923
6.50 3.3218 3.0994 3.0539
6.52 3.3157 3.0675 3.0172
6.54 3.2779 3.0381 2.9826
6.56 3.2132 3.0105 2.9502
6.58 3.1297 2.9838 2.9204
6.60 3.0373 2.9574 2.8932
6.62 2.9445 2.9306 2.8685
6.64 2.8577 2.9035 2.8457
6.66 2.7792 2.8762 2.8242
6.68 2.7081 2.8494 2.8038
6.70 2.6417 2.8235 2.7845
6.72 2.5770 2.7991 2.7664
6.74 2.5122 2.7767 2.7496
6.76 2.4473 2.7565 2.7343
6.78 2.3840 2.7386 2.7198
6.80 2.3246 2.7229 2.7058
6.82 2.2713 2.7093 2.6914
6.84 2.2258 2.6975 2.6767
6.86 2.1896 2.6872 2.6619
6.88 2.1637 2.6780 2.6478
6.90 2.1483 2.6696 2.6354
6.92 2.1430 2.6615 2.6256
6.94 2.1466 2.6536 2.6186
6.96 2.1574 2.6460 2.6146
6.98 2.1739 2.6392 2.6129
7.00 2.1951 2.6341 2.6132
7.02 2.2200 2.6316 2.6152
7.04 2.2466 2.6325 2.6190
7.06 2.2719 2.6367 2.6246
7.08 2.2917 2.6438 2.6323
7.10 2.3022 2.6525 2.6420
7.12 2.3008 2.6610 2.6535
7.14 2.2884 2.6681 2.6663
7.16 2.2682 2.6725 2.6797
7.18 2.2458 2.6744 2.6930
7.20 2.2272 2.6744 2.7056
7.22 2.2176 2.6739 2.7170
7.24 2.2203 2.6746 2.7272
7.26 2.2368 2.6783 2.7363
7.28 2.2670 2.6866 2.7448
7.30 2.3098 2.7004 2.7538
7.32 2.3635 2.7202 2.7646
7.34 2.4256 2.7456 2.7784
7.36 2.4942 2.7756 2.7961
7.38 2.5675 2.8088 2.8181
7.40 2.6446 2.8432 2.8436
7.42 2.7251 2.8770 2.8712
7.44 2.8087 2.9087 2.8989
7.46 2.8938 2.9369 2.9243
7.48 2.9773 2.9610 2.9455
7.50 3.0544 2.9808 2.9615
7.52 3.1204 2.9966 2.9722
7.54 3.1721 3.0090 2.9786
7.56 3.2093 3.0188 2.9822
7.58 3.2341 3.0265 2.9846
7.60 3.2500 3.0325 2.9868
7.62 3.2592 3.0368 2.9889
7.64 3.2611 3.0397 2.9911
7.66 3.2519 3.0415 2.9931
7.68 3.2266 3.0428 2.9952
7.70 3.1815 3.0447 2.9982
7.72 3.1165 3.0481 3.0030
7.74 3.0364 3.0537 3.0104
7.76 2.9489 3.0614 3.0206
7.78 2.8628 3.0707 3.0330
7.80 2.7852 3.0804 3.0464
7.82 2.7206 3.0897 3.0592
7.84 2.6715 3.0980 3.0701
7.86 2.6406 3.1056 3.0785
7.88 2.6312 3.1132 3.0845
7.90 2.6472 3.1220 3.0889
7.92 2.6908 3.1331 3.0930
7.94 2.7601 3.1468 3.0981
7.96 2.8480 3.1631 3.1055
7.98 2.9423 3.1812 3.1163
8.00 3.0298 3.1999 3.1308
8.02 3.0994 3.2182 3.1491
8.04 3.1465 3.2353 3.1706
8.06 3.1736 3.2510 3.1942
8.08 3.1890 3.2656 3.2185
8.10 3.2028 3.2802 3.2425
8.12 3.2230 3.2956 3.2653
8.14 3.2525 3.3130 3.2869
```

Each is summed from zero, a row standing for 0.01 eV on either side, and the table gives the photon energy by which the area reaches each value. Areas are used since the mesh leaves spikes in the curve itself.

| Area under ε₂ from zero (eV) | Reached at rest by (eV) | At 300 K, pattern 1 (eV) | At 300 K, pattern 2 (eV) | Shift (meV) |
| --- | --- | --- | --- | --- |
| 0.01 | 4.641 | 4.334 | 4.371 | −288 ± 19 |
| 0.03 | 4.772 | 4.476 | 4.500 | −284 ± 12 |
| 0.1 | 4.929 | 4.683 | 4.688 | −244 ± 2 |
| 0.3 | 5.093 | 4.903 | 4.904 | −190 ± 1 |
| 1 | 5.348 | 5.243 | 5.239 | −107 ± 2 |
| 3 | 5.832 | 5.762 | 5.747 | −78 ± 7 |

The area in each window, in eV, shows how the motion changes the absorption there.

| Window (eV) | At rest | At 300 K |
| --- | --- | --- |
| 4.0 to 4.5 | 0.0020 | 0.0324 ± 0.0025 |
| 4.5 to 5.0 | 0.1610 | 0.4130 ± 0.0059 |
| 5.0 to 5.5 | 1.3711 | 1.4764 ± 0.0086 |
| 5.5 to 6.0 | 2.3933 | 2.1194 ± 0.0145 |
| 6.0 to 6.5 | 1.8827 | 1.7889 ± 0.0034 |
| 6.5 to 7.0 | 1.2906 | 1.3933 ± 0.0096 |
| 7.0 to 7.5 | 1.2088 | 1.3698 ± 0.0029 |
| 7.5 to 8.0 | 1.4902 | 1.5267 ± 0.0102 |

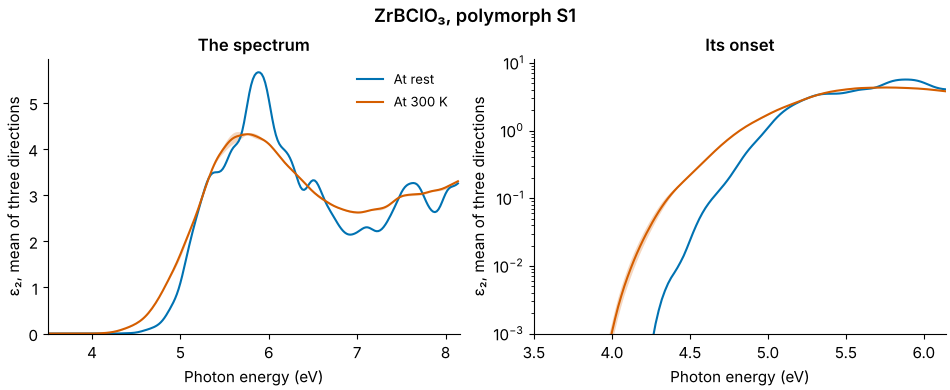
The imaginary part of the permittivity in a supercell of 96 atoms, at rest and displaced as at 300 K, on a linear and a logarithmic scale. The shading spans the two pairs of arrangements. Both curves have the same Gaussian smearing of 0.1 eV.

### Limits

The mesh's least gap at rest is 4.32 eV, against 4.28 eV at the wave vectors where the gap's shift is followed. A mesh this coarse can leave false peaks in either curve, and no finer one was tried.

The smallest areas can follow the smearing's tail and each arrangement's outermost levels, whose least gaps on the mesh are 4.06, 4.05, 4.14 and 4.08 eV. Those depend on the supercell's size, so these shifts aren't the gap's.

Electrons and holes don't interact, the gap is that of r²SCAN+rVV10, and spin–orbit coupling, thermal expansion and polar waves longer than the supercell are left out.

The bars are half the difference between two pairs of arrangements, and at least one in the last digit. They cover sampling alone, and two pairs can agree by chance.

The displacements are those of PET-MAD's harmonic phonons, and DFT's restoring work on them is 1.00 times the harmonic one.

### Wall time and hardware

VASP, r²SCAN+rVV10, self-consistent density and optical spectrum of a supercell of 96 atoms: 38 min of wall time in one run, on 60 virtual x86-64 CPUs of shared hosts, with one rank on each or on every other one
VASP, r²SCAN+rVV10, self-consistent density and optical spectrum of a supercell of 96 atoms: a median of 36 min of wall time each (34 to 83 over 4 runs, to the nearest minute), on 16 virtual x86-64 CPUs of shared hosts
